# The search for the structures of Cs6SrCaEuHg2PbCl18

The nominal charges in Cs6SrCaEuHg2PbCl18 are Cs +1, Sr +2, Ca +2, Eu +2, Hg +2, Pb +2 and Cl -1. A search relaxed 31687 starts, in cells of up to 60 atoms, and found 3487 distinct states, numbered from the lowest. These energies come from a learned interatomic potential, not from DFT, and are for static structures at zero pressure. They are in meV per atom above the lowest state. A structure is given by its space group, its conventional cell in Å and degrees, and one atom of each site, with its Wyckoff position and fractional coordinates. Wave vectors and meshes refer to the primitive cell that was calculated, which isn't always the one printed. An atom's neighbours are those within 1.2 times the distance of its nearest, with each distance scaled by the two atoms' covalent radii, and any within the sum of those radii.

## The course of the search

Of the states, 1061 lie within 5 meV/atom of the lowest, 2145 within 10, 2906 within 25, 3187 within 50 and 3333 within 100. After the first search, 3 more lineages each began from starts of their own, and then all were merged. Before the merger the first search ended at +1.9 meV/atom, and the others at +0.9, +0.9 and +2.3. No start reached the lowest state directly: it came from changing or reordering another. Within 50 meV/atom of it, starts reached 3147 states, 2568 of them only once and 188 twice. By the Chao1 estimate about 17439 more in that range were missed.

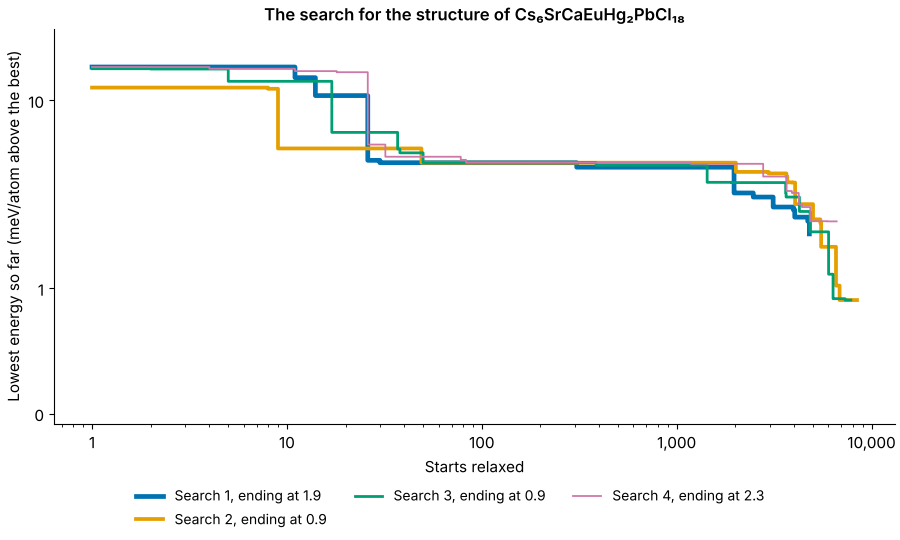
The lowest energy against the number of starts in 4 independent searches, which ended at 1.9, 0.9, 0.9 and 2.3 meV/atom above the lowest state. The first search's last step came from reordering its atoms. They were then merged, and 3,960 more starts, not shown, lowered it by 0.1 meV/atom. The energy axis is linear up to 1 meV/atom and logarithmic above.

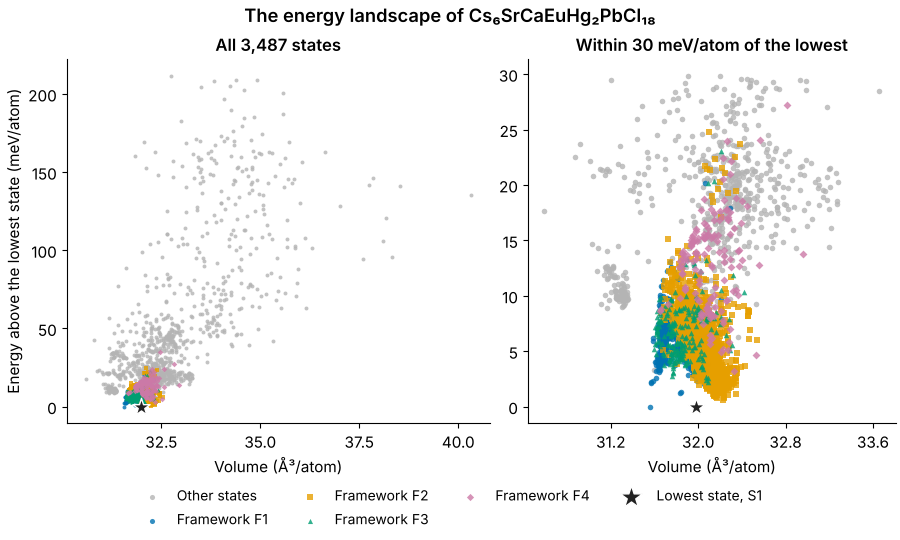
The energy and volume of the 3,487 states that the search relaxed fully, of which 2,975 lie within 30 meV/atom of the lowest. The lowest, S1, has space group P1 and 31.98 Å³/atom. Only the lower starts were followed to the end, so high states are under-counted. A framework's colour marks any state that loosely matches its geometry, in a cell of any size.

## The low-lying structures

S1, with 60 atoms in the cell that was calculated:
P1; a 7.604, b 7.609, c 33.168, α 90.0, β 90.0, γ 90.0
Cs 0.002 0.499 0.593
Cs 0.498 0.000 0.081
Cs 0.499 0.001 0.259
Cs 0.000 0.501 0.758
Cs 0.999 0.500 0.904
Cs 0.498 0.999 0.414
Cs 0.502 0.001 0.593
Cs 0.999 0.501 0.081
Cs 0.999 0.499 0.259
Cs 0.499 0.000 0.758
Cs 0.499 0.001 0.904
Cs 0.998 0.501 0.414
Sr 0.500 0.500 0.503
Sr 0.000 0.000 0.503
Ca 0.499 0.500 0.336
Ca 0.999 0.000 0.336
Eu 0.499 0.500 0.168
Eu 0.999 0.000 0.169
Hg 0.999 0.000 0.832
Hg 0.499 0.500 0.832
Hg 0.001 0.000 0.671
Hg 0.501 0.500 0.670
Pb 0.999 0.000 0.995
Pb 0.499 0.500 0.995
Cl 0.724 0.283 0.675
Cl 0.674 0.824 0.994
Cl 0.174 0.326 0.169
Cl 0.328 0.828 0.504
Cl 0.000 0.005 0.589
Cl 0.499 0.501 0.082
Cl 0.245 0.746 0.335
Cl 0.776 0.780 0.671
Cl 0.753 0.753 0.832
Cl 0.324 0.825 0.170
Cl 0.499 0.497 0.254
Cl 0.999 0.998 0.753
Cl 0.823 0.325 0.995
Cl 0.253 0.246 0.336
Cl 0.172 0.328 0.503
Cl 0.752 0.245 0.831
Cl 0.999 0.002 0.911
Cl 0.499 0.504 0.417
Cl 0.279 0.718 0.674
Cl 0.324 0.177 0.995
Cl 0.824 0.675 0.170
Cl 0.671 0.172 0.503
Cl 0.501 0.495 0.589
Cl 0.999 0.999 0.083
Cl 0.753 0.254 0.336
Cl 0.227 0.219 0.672
Cl 0.245 0.248 0.831
Cl 0.673 0.175 0.169
Cl 0.998 0.003 0.255
Cl 0.499 0.503 0.757
Cl 0.175 0.675 0.994
Cl 0.745 0.754 0.335
Cl 0.828 0.672 0.504
Cl 0.246 0.755 0.832
Cl 0.499 0.499 0.907
Cl 0.000 0.996 0.417
Cs has 8 to 12 Cl at 3.44–3.96 Å; Sr has 6 Cl at 2.82–2.86 Å; Ca has 6 Cl at 2.69–2.70 Å; Eu has 6 Cl at 2.81–2.87 Å; Hg has 3 to 6 Cl at 2.37–2.73 Å; Pb has 6 Cl at 2.80–2.92 Å.
Volume 31.98 Å³/atom. Energy 0.0 meV/atom.
By those neighbours, the Cs polyhedra share corners, edges and faces with one another and form a three-dimensional network; the Sr polyhedra share corners with one another and form sheets; the Ca polyhedra share corners with one another and form sheets; the Eu polyhedra share corners with one another and form sheets; the Hg polyhedra share corners with one another and form isolated groups and sheets; the Pb polyhedra share corners with one another and form sheets. All the bonds between cations and anions together form a three-dimensional network.

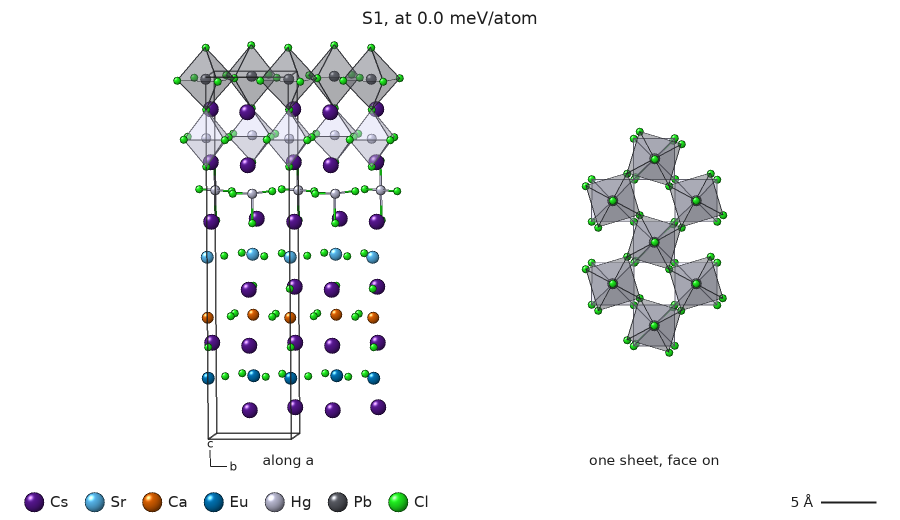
S1, at 0.0 meV/atom, seen along a (left) and as one sheet, face on (right), with its conventional cell outlined. Polyhedra are drawn round Hg and Pb where four to nine neighbours enclose it, and the bonds of Cs, Sr, Ca and Eu are left out.

S2, with 60 atoms in the cell that was calculated:
P4bm; a 7.603, b 7.603, c 32.755, α 90.0, β 90.0, γ 90.0
Cs 2b 0.500 0.000 0.577
Cs 2b 0.000 0.500 0.089
Cs 2b 0.000 0.500 0.247
Cs 2b 0.500 0.000 0.759
Cs 2b 0.500 0.000 0.906
Cs 2b 0.000 0.500 0.429
Sr 2a 0.500 0.500 0.337
Ca 2a 0.500 0.500 0.168
Eu 2a 0.000 0.000 0.999
Hg 2a 0.000 0.000 0.833
Hg 2a 0.500 0.500 0.503
Pb 2a 0.000 0.000 0.668
Cl 4c 0.174 0.326 0.668
Cl 4c 0.827 0.327 0.998
Cl 4c 0.255 0.755 0.168
Cl 4c 0.750 0.750 0.503
Cl 2a 0.000 0.000 0.581
Cl 2a 0.500 0.500 0.085
Cl 4c 0.673 0.827 0.337
Cl 4c 0.750 0.250 0.833
Cl 2a 0.500 0.500 0.250
Cl 2a 0.000 0.000 0.755
Cl 2a 0.000 0.000 0.911
Cl 2a 0.500 0.500 0.425
Cs has 10 Cl at 3.49–3.81 Å; Sr has 6 Cl at 2.81–2.87 Å; Ca has 6 Cl at 2.69–2.70 Å; Eu has 6 Cl at 2.81–2.86 Å; Hg has 6 Cl at 2.56–2.69 Å; Pb has 6 Cl at 2.81–2.85 Å.
Volume 31.56 Å³/atom. Energy 0.0 meV/atom.
By those neighbours, the Cs polyhedra share corners, edges and faces with one another and form a three-dimensional network; the Sr polyhedra share corners with one another and form sheets; the Ca polyhedra share corners with one another and form sheets; the Eu polyhedra share corners with one another and form sheets; the Hg polyhedra share corners with one another and form sheets; the Pb polyhedra share corners with one another and form sheets. All the bonds between cations and anions together form a three-dimensional network.

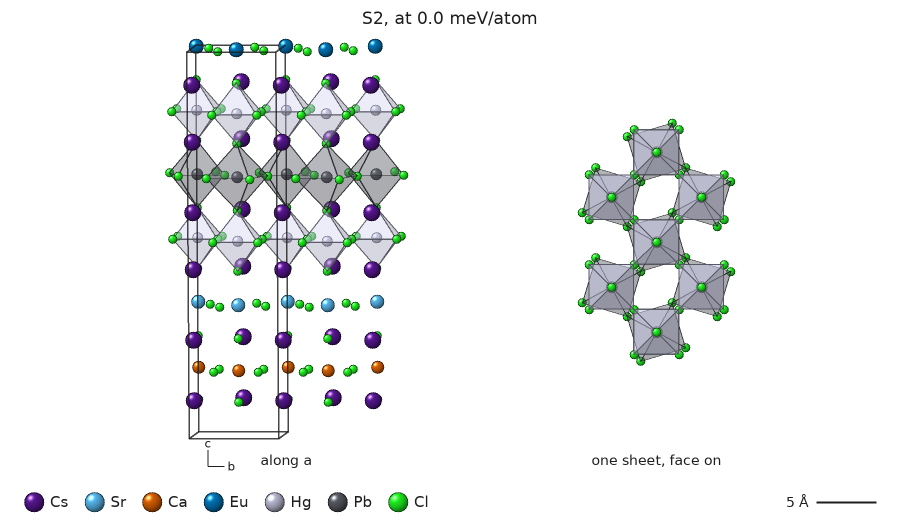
S2, at 0.0 meV/atom, seen along a (left) and as one sheet, face on (right), with its conventional cell outlined. Polyhedra are drawn round Hg and Pb, and the bonds of Cs, Sr, Ca and Eu are left out.

S3, with 60 atoms in the cell that was calculated:
P1; a 7.569, b 13.241, c 20.662, α 78.7, β 79.9, γ 73.8
Cs 0.834 0.880 0.452
Cs 0.499 0.631 0.363
Cs 0.505 0.873 0.113
Cs 0.162 0.623 0.042
Cs 0.162 0.391 0.277
Cs 0.836 0.124 0.188
Cs 0.808 0.371 0.968
Cs 0.509 0.116 0.888
Cs 0.508 0.391 0.633
Cs 0.156 0.135 0.539
Cs 0.159 0.862 0.806
Cs 0.813 0.622 0.725
Sr 0.663 0.257 0.411
Sr 0.333 0.009 0.326
Ca 0.660 0.505 0.165
Ca 0.993 0.755 0.245
Eu 0.999 0.508 0.497
Eu 0.330 0.756 0.584
Hg 0.319 0.258 0.084
Hg 0.662 0.749 0.921
Hg 0.982 0.005 0.004
Hg 0.337 0.494 0.832
Pb 0.666 0.997 0.668
Pb 0.021 0.243 0.753
Cl 0.665 0.395 0.289
Cl 0.279 0.352 0.437
Cl 0.736 0.410 0.474
Cl 0.047 0.168 0.378
Cl 0.651 0.620 0.044
Cl 0.602 0.103 0.347
Cl 0.339 0.889 0.457
Cl 0.969 0.361 0.123
Cl 0.468 0.386 0.130
Cl 0.657 0.130 0.041
Cl 0.321 0.130 0.190
Cl 0.175 0.103 0.033
Cl 0.014 0.871 0.123
Cl 0.633 0.856 0.270
Cl 0.096 0.900 0.294
Cl 0.345 0.642 0.211
Cl 0.978 0.638 0.369
Cl 0.874 0.616 0.195
Cl 0.667 0.871 0.792
Cl 0.369 0.859 0.953
Cl 0.862 0.880 0.964
Cl 0.953 0.639 0.887
Cl 0.661 0.117 0.534
Cl 0.461 0.604 0.882
Cl 0.310 0.358 0.972
Cl 0.944 0.835 0.614
Cl 0.385 0.915 0.645
Cl 0.712 0.657 0.561
Cl 0.319 0.625 0.712
Cl 0.266 0.601 0.522
Cl 0.021 0.378 0.624
Cl 0.645 0.358 0.797
Cl 0.117 0.405 0.816
Cl 0.398 0.166 0.726
Cl 0.020 0.112 0.874
Cl 0.931 0.095 0.701
Cs has 7 to 12 Cl at 3.43–4.08 Å (uncounted ones from 4.14); Sr has 6 Cl at 2.80–2.94 Å; Ca has 6 Cl at 2.67–2.73 Å; Eu has 6 Cl at 2.81–2.87 Å; Hg has 4 or 5 Cl at 2.35–2.82 Å; Pb has 6 Cl at 2.70–3.02 Å.
Volume 32.23 Å³/atom. Energy +0.6 meV/atom.
By those neighbours, the Cs polyhedra share corners, edges and faces with one another and form a three-dimensional network; the Sr polyhedra share corners with one another and form chains; the Ca polyhedra share corners with one another and form chains; the Eu polyhedra share corners with one another and form chains; the Hg polyhedra share corners with one another and form isolated groups; the Pb polyhedra share corners with one another and form chains. All the bonds between cations and anions together form a three-dimensional network.

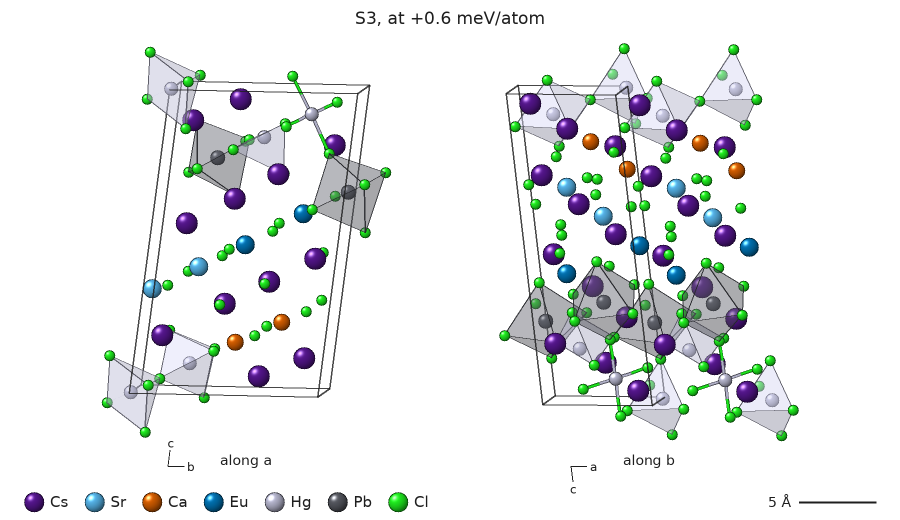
S3, at +0.6 meV/atom, seen along a (left) and along b (right), with its conventional cell outlined. Polyhedra are drawn round Hg and Pb where four to nine neighbours enclose it, and the bonds of Cs, Sr, Ca and Eu are left out.

S4, with 60 atoms in the cell that was calculated:
P1; a 7.565, b 13.256, c 20.647, α 78.7, β 79.9, γ 73.8
Cs 0.841 0.892 0.466
Cs 0.487 0.634 0.372
Cs 0.495 0.891 0.110
Cs 0.170 0.623 0.022
Cs 0.168 0.379 0.285
Cs 0.833 0.131 0.196
Cs 0.839 0.372 0.947
Cs 0.494 0.125 0.875
Cs 0.492 0.363 0.640
Cs 0.144 0.123 0.559
Cs 0.139 0.872 0.801
Cs 0.841 0.616 0.721
Sr 0.666 0.509 0.159
Sr 0.332 0.007 0.331
Ca 0.326 0.255 0.078
Ca 0.993 0.005 0.999
Eu 0.995 0.757 0.245
Eu 0.663 0.256 0.417
Hg 0.651 0.758 0.918
Hg 0.315 0.505 0.837
Hg 0.669 0.995 0.666
Hg 0.994 0.250 0.754
Pb 0.998 0.498 0.501
Pb 0.353 0.743 0.587
Cl 0.669 0.390 0.290
Cl 0.276 0.335 0.448
Cl 0.718 0.416 0.478
Cl 0.044 0.158 0.394
Cl 0.657 0.630 0.024
Cl 0.600 0.101 0.355
Cl 0.350 0.878 0.459
Cl 0.966 0.356 0.105
Cl 0.430 0.400 0.127
Cl 0.677 0.143 0.043
Cl 0.314 0.137 0.202
Cl 0.206 0.115 0.030
Cl 0.993 0.894 0.122
Cl 0.612 0.850 0.271
Cl 0.068 0.910 0.307
Cl 0.379 0.669 0.210
Cl 0.997 0.616 0.367
Cl 0.936 0.602 0.181
Cl 0.638 0.857 0.805
Cl 0.301 0.860 0.957
Cl 0.797 0.889 0.961
Cl 0.991 0.632 0.873
Cl 0.654 0.126 0.546
Cl 0.511 0.600 0.868
Cl 0.343 0.370 0.956
Cl 0.977 0.858 0.631
Cl 0.448 0.907 0.648
Cl 0.730 0.667 0.558
Cl 0.357 0.612 0.708
Cl 0.264 0.595 0.535
Cl 0.996 0.372 0.625
Cl 0.700 0.358 0.787
Cl 0.192 0.382 0.796
Cl 0.286 0.141 0.719
Cl 0.989 0.121 0.878
Cl 0.794 0.103 0.716
Cs has 7 to 12 Cl at 3.44–4.12 Å (uncounted ones from 4.14); Sr has 6 Cl at 2.80–2.94 Å; Ca has 6 Cl at 2.67–2.72 Å; Eu has 6 Cl at 2.81–2.87 Å; Hg has 3 to 5 Cl at 2.35–2.78 Å (uncounted ones from 2.83); Pb has 6 Cl at 2.70–3.02 Å.
Volume 32.23 Å³/atom. Energy +0.8 meV/atom.
By those neighbours, the Cs polyhedra share corners, edges and faces with one another and form a three-dimensional network; no two Sr share an anion; the Ca polyhedra share corners with one another and form chains; no two Eu share an anion; the Hg polyhedra share corners with one another and form isolated groups; the Pb polyhedra share corners with one another and form chains. All the bonds between cations and anions together form a three-dimensional network.

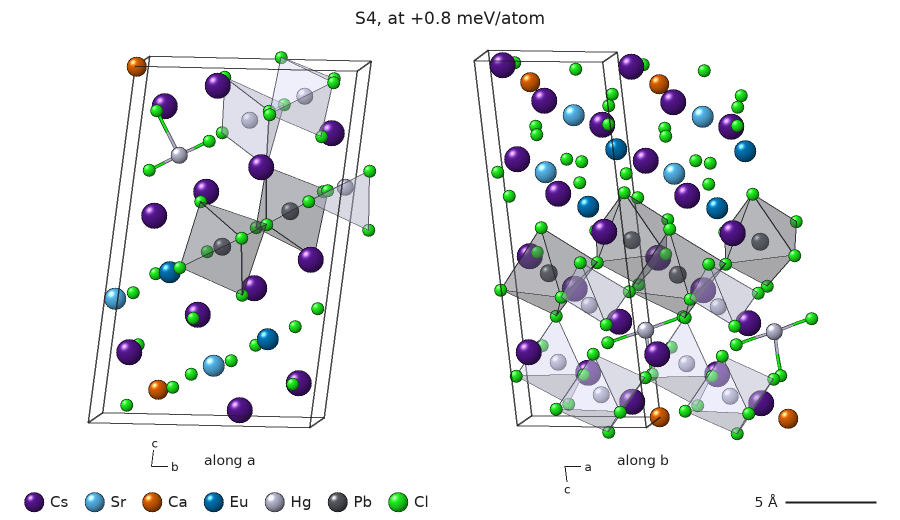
S4, at +0.8 meV/atom, seen along a (left) and along b (right), with its conventional cell outlined. Polyhedra are drawn round Hg and Pb where four to nine neighbours enclose it, and the bonds of Cs, Sr, Ca and Eu are left out.

S5, with 60 atoms in the cell that was calculated:
P1; a 7.527, b 13.272, c 20.702, α 94.8, β 100.5, γ 106.5
Cs 0.268 0.122 0.448
Cs 0.862 0.363 0.363
Cs 0.634 0.122 0.135
Cs 0.218 0.384 0.052
Cs 0.457 0.624 0.280
Cs 0.015 0.873 0.208
Cs 0.780 0.625 0.969
Cs 0.390 0.857 0.874
Cs 0.142 0.637 0.630
Cs 0.739 0.891 0.541
Cs 0.959 0.111 0.785
Cs 0.536 0.374 0.708
Sr 0.913 0.250 0.579
Sr 0.166 0.497 0.836
Ca 0.340 0.998 0.667
Ca 0.757 0.749 0.749
Eu 0.505 0.503 0.499
Eu 0.585 0.243 0.917
Hg 0.422 0.760 0.083
Hg 0.824 0.499 0.165
Hg 0.242 0.248 0.251
Hg 0.659 0.987 0.332
Pb 0.100 0.745 0.417
Pb 0.020 0.002 0.999
Cl 0.970 0.621 0.294
Cl 0.412 0.672 0.442
Cl 0.867 0.588 0.469
Cl 0.831 0.856 0.377
Cl 0.701 0.366 0.044
Cl 0.348 0.912 0.358
Cl 0.779 0.123 0.452
Cl 0.601 0.639 0.123
Cl 0.095 0.600 0.132
Cl 0.159 0.835 0.057
Cl 0.522 0.873 0.208
Cl 0.681 0.891 0.039
Cl 0.136 0.125 0.122
Cl 0.444 0.147 0.284
Cl 0.919 0.107 0.292
Cl 0.050 0.352 0.211
Cl 0.371 0.380 0.372
Cl 0.568 0.395 0.205
Cl 0.452 0.120 0.788
Cl 0.894 0.160 0.946
Cl 0.380 0.074 0.974
Cl 0.291 0.335 0.890
Cl 0.229 0.876 0.545
Cl 0.808 0.412 0.866
Cl 0.285 0.624 0.964
Cl 0.181 0.139 0.613
Cl 0.669 0.097 0.636
Cl 0.610 0.335 0.550
Cl 0.050 0.374 0.708
Cl 0.145 0.413 0.526
Cl 0.624 0.625 0.628
Cl 0.018 0.650 0.780
Cl 0.513 0.609 0.804
Cl 0.507 0.858 0.719
Cl 0.891 0.873 0.869
Cl 0.011 0.889 0.696
Cs has 8 to 12 Cl at 3.41–4.08 Å; Sr has 6 Cl at 2.81–2.86 Å; Ca has 6 Cl at 2.67–2.73 Å; Eu has 6 Cl at 2.80–2.85 Å; Hg has 3 or 5 Cl at 2.35–2.78 Å (uncounted ones from 2.86); Pb has 6 Cl at 2.75–2.96 Å.
Volume 32.17 Å³/atom. Energy +0.8 meV/atom.
By those neighbours, the Cs polyhedra share corners, edges and faces with one another and form a three-dimensional network; the Sr polyhedra share corners with one another and form isolated groups; the Ca polyhedra share corners with one another and form chains; no two Eu share an anion; the Hg polyhedra share corners with one another and form isolated groups; no two Pb share an anion. All the bonds between cations and anions together form a three-dimensional network.

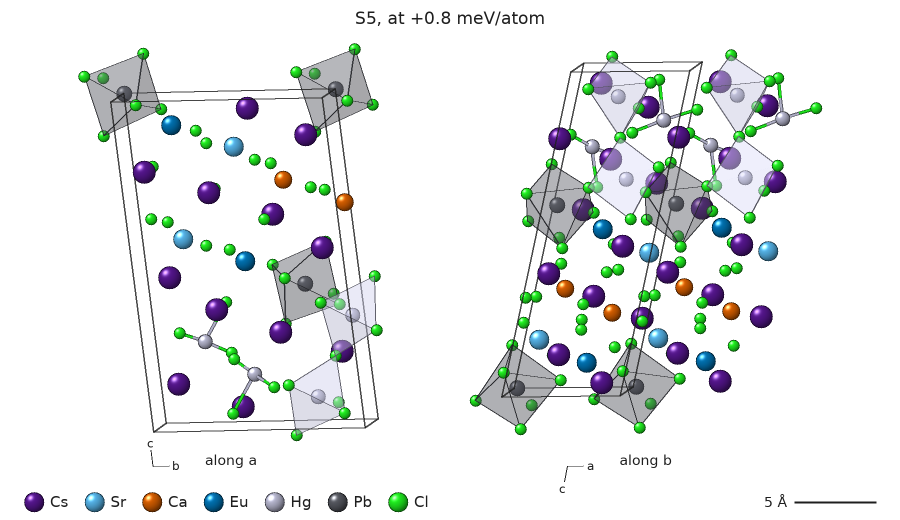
S5, at +0.8 meV/atom, seen along a (left) and along b (right), with its conventional cell outlined. Polyhedra are drawn round Hg and Pb where four to nine neighbours enclose it, and the bonds of Cs, Sr, Ca and Eu are left out.

S6, with 60 atoms in the cell that was calculated:
P1; a 7.574, b 13.234, c 20.675, α 78.5, β 79.9, γ 73.8
Cs 0.832 0.740 0.096
Cs 0.495 0.495 0.008
Cs 0.174 0.238 0.920
Cs 0.823 0.501 0.346
Cs 0.492 0.250 0.271
Cs 0.172 0.512 0.653
Cs 0.820 0.257 0.572
Cs 0.522 0.002 0.490
Cs 0.166 0.752 0.417
Cs 0.823 0.981 0.826
Cs 0.517 0.752 0.733
Cs 0.171 0.979 0.182
Sr 0.667 0.116 0.048
Sr 0.331 0.865 0.962
Ca 0.336 0.618 0.214
Ca 0.670 0.868 0.293
Eu 0.996 0.364 0.133
Eu 0.001 0.617 0.875
Hg 0.668 0.624 0.538
Hg 0.993 0.879 0.627
Hg 0.010 0.116 0.374
Hg 0.347 0.369 0.455
Pb 0.665 0.376 0.792
Pb 0.309 0.130 0.706
Cl 0.066 0.770 0.938
Cl 0.050 0.022 0.022
Cl 0.620 0.716 0.898
Cl 0.669 0.259 0.926
Cl 0.990 0.482 0.002
Cl 0.595 0.964 0.985
Cl 0.400 0.277 0.759
Cl 0.387 0.538 0.845
Cl 0.988 0.733 0.248
Cl 0.014 0.748 0.747
Cl 0.310 0.501 0.336
Cl 0.946 0.458 0.813
Cl 0.725 0.270 0.113
Cl 0.695 0.514 0.189
Cl 0.283 0.204 0.082
Cl 0.354 0.736 0.091
Cl 0.661 0.503 0.667
Cl 0.228 0.476 0.164
Cl 0.156 0.268 0.428
Cl 0.959 0.513 0.507
Cl 0.673 0.245 0.419
Cl 0.684 0.755 0.415
Cl 0.018 0.013 0.486
Cl 0.465 0.497 0.494
Cl 0.462 0.752 0.266
Cl 0.358 0.010 0.335
Cl 0.933 0.207 0.734
Cl 0.010 0.248 0.270
Cl 0.308 0.995 0.834
Cl 0.856 0.993 0.327
Cl 0.870 0.768 0.578
Cl 0.684 0.014 0.662
Cl 0.378 0.736 0.572
Cl 0.311 0.265 0.586
Cl 0.662 0.975 0.169
Cl 0.212 0.970 0.642
Cs has 7 to 12 Cl at 3.42–4.13 Å (uncounted ones from 4.12); Sr has 6 Cl at 2.82–2.87 Å; Ca has 6 Cl at 2.66–2.72 Å; Eu has 6 Cl at 2.80–2.94 Å; Hg has 3 to 5 Cl at 2.35–2.79 Å (uncounted ones from 2.82); Pb has 6 Cl at 2.70–3.03 Å.
Volume 32.24 Å³/atom. Energy +0.8 meV/atom.
By those neighbours, the Cs polyhedra share corners, edges and faces with one another and form a three-dimensional network; the Sr polyhedra share corners with one another and form chains; the Ca polyhedra share corners with one another and form chains; the Eu polyhedra share corners with one another and form isolated groups; the Hg polyhedra share corners with one another and form isolated groups; the Pb polyhedra share corners with one another and form chains. All the bonds between cations and anions together form a three-dimensional network.

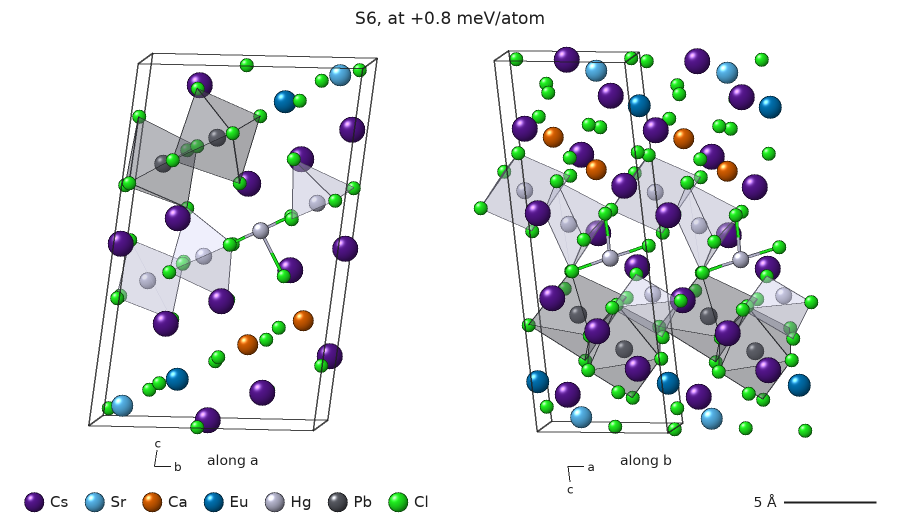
S6, at +0.8 meV/atom, seen along a (left) and along b (right), with its conventional cell outlined. Polyhedra are drawn round Hg and Pb where four to nine neighbours enclose it, and the bonds of Cs, Sr, Ca and Eu are left out.

S7, with 60 atoms in the cell that was calculated:
P1; a 7.527, b 13.274, c 20.696, α 94.7, β 100.5, γ 106.5
Cs 0.697 0.878 0.553
Cs 0.136 0.637 0.637
Cs 0.376 0.878 0.865
Cs 0.780 0.615 0.948
Cs 0.551 0.375 0.720
Cs 0.933 0.126 0.792
Cs 0.186 0.375 0.032
Cs 0.658 0.143 0.126
Cs 0.876 0.363 0.370
Cs 0.305 0.108 0.459
Cs 0.062 0.889 0.215
Cs 0.453 0.626 0.292
Sr 0.424 0.756 0.084
Sr 0.832 0.502 0.164
Ca 0.675 0.002 0.334
Ca 0.258 0.250 0.251
Eu 0.503 0.496 0.501
Eu 0.083 0.749 0.421
Hg 0.578 0.240 0.917
Hg 0.160 0.501 0.836
Hg 0.743 0.752 0.750
Hg 0.339 0.013 0.668
Pb 0.938 0.255 0.583
Pb 0.019 0.998 0.002
Cl 0.055 0.378 0.707
Cl 0.297 0.327 0.558
Cl 0.811 0.413 0.531
Cl 0.598 0.144 0.623
Cl 0.290 0.634 0.956
Cl 0.077 0.088 0.642
Cl 0.203 0.876 0.548
Cl 0.838 0.360 0.877
Cl 0.362 0.400 0.869
Cl 0.265 0.165 0.943
Cl 0.440 0.127 0.792
Cl 0.750 0.109 0.962
Cl 0.888 0.874 0.878
Cl 0.013 0.853 0.716
Cl 0.519 0.893 0.708
Cl 0.486 0.648 0.790
Cl 0.618 0.620 0.628
Cl 0.967 0.604 0.795
Cl 0.543 0.880 0.212
Cl 0.788 0.841 0.054
Cl 0.331 0.926 0.027
Cl 0.064 0.665 0.111
Cl 0.807 0.124 0.455
Cl 0.528 0.587 0.135
Cl 0.697 0.376 0.036
Cl 0.428 0.861 0.388
Cl 0.933 0.901 0.365
Cl 0.725 0.665 0.450
Cl 0.968 0.626 0.293
Cl 0.208 0.587 0.474
Cl 0.370 0.374 0.372
Cl 0.587 0.349 0.220
Cl 0.098 0.390 0.197
Cl 0.930 0.141 0.282
Cl 0.147 0.127 0.131
Cl 0.425 0.111 0.304
Cs has 8 to 12 Cl at 3.41–4.08 Å; Sr has 6 Cl at 2.80–2.86 Å; Ca has 6 Cl at 2.67–2.73 Å; Eu has 6 Cl at 2.80–2.85 Å; Hg has 3 or 5 Cl at 2.35–2.79 Å (uncounted ones from 2.85); Pb has 6 Cl at 2.75–2.97 Å.
Volume 32.17 Å³/atom. Energy +0.9 meV/atom.
By those neighbours, the Cs polyhedra share corners, edges and faces with one another and form a three-dimensional network; the Sr polyhedra share corners with one another and form chains; the Ca polyhedra share corners with one another and form chains; the Eu polyhedra share corners with one another and form chains; the Hg polyhedra share corners with one another and form isolated groups; no two Pb share an anion. All the bonds between cations and anions together form a three-dimensional network.

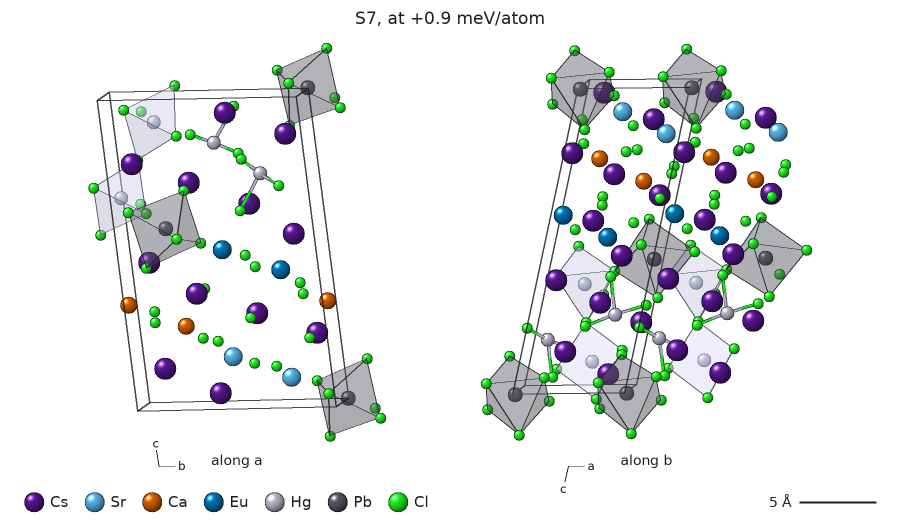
S7, at +0.9 meV/atom, seen along a (left) and along b (right), with its conventional cell outlined. Polyhedra are drawn round Hg and Pb where four to nine neighbours enclose it, and the bonds of Cs, Sr, Ca and Eu are left out.

S8, with 60 atoms in the cell that was calculated:
P1; a 7.537, b 13.253, c 20.691, α 79.3, β 79.5, γ 73.5
Cs 0.856 0.875 0.443
Cs 0.504 0.637 0.361
Cs 0.495 0.875 0.130
Cs 0.168 0.618 0.050
Cs 0.167 0.378 0.278
Cs 0.859 0.127 0.205
Cs 0.838 0.380 0.969
Cs 0.476 0.141 0.880
Cs 0.498 0.369 0.630
Cs 0.149 0.111 0.536
Cs 0.149 0.886 0.794
Cs 0.831 0.625 0.711
Sr 0.657 0.000 0.669
Sr 0.327 0.504 0.837
Ca 0.662 0.752 0.918
Ca 0.993 0.254 0.750
Eu 0.999 0.498 0.499
Eu 0.334 0.749 0.579
Hg 0.339 0.241 0.083
Hg 0.677 0.501 0.162
Hg 0.007 0.751 0.249
Hg 0.329 0.012 0.331
Pb 0.645 0.258 0.414
Pb 0.989 0.996 0.998
Cl 0.651 0.383 0.291
Cl 0.260 0.330 0.440
Cl 0.727 0.411 0.468
Cl 0.022 0.144 0.372
Cl 0.663 0.636 0.041
Cl 0.561 0.089 0.357
Cl 0.345 0.876 0.451
Cl 0.035 0.362 0.123
Cl 0.507 0.400 0.129
Cl 0.678 0.162 0.052
Cl 0.356 0.130 0.205
Cl 0.212 0.107 0.040
Cl 0.992 0.875 0.122
Cl 0.705 0.855 0.282
Cl 0.195 0.893 0.289
Cl 0.303 0.646 0.210
Cl 0.006 0.622 0.372
Cl 0.824 0.609 0.201
Cl 0.668 0.870 0.795
Cl 0.289 0.841 0.949
Cl 0.720 0.912 0.969
Cl 0.030 0.662 0.892
Cl 0.643 0.129 0.542
Cl 0.585 0.598 0.870
Cl 0.337 0.377 0.965
Cl 0.951 0.850 0.606
Cl 0.396 0.907 0.639
Cl 0.722 0.665 0.551
Cl 0.321 0.625 0.708
Cl 0.273 0.587 0.522
Cl 0.003 0.378 0.629
Cl 0.631 0.351 0.782
Cl 0.084 0.397 0.807
Cl 0.357 0.155 0.725
Cl 0.983 0.129 0.871
Cl 0.902 0.109 0.696
Cs has 8 to 12 Cl at 3.41–4.12 Å (uncounted ones from 4.12); Sr has 6 Cl at 2.80–2.86 Å; Ca has 6 Cl at 2.67–2.74 Å; Eu has 6 Cl at 2.80–2.86 Å; Hg has 3 or 5 Cl at 2.35–2.79 Å (uncounted ones from 2.83); Pb has 6 Cl at 2.75–2.97 Å.
Volume 32.15 Å³/atom. Energy +0.9 meV/atom.
By those neighbours, the Cs polyhedra share corners, edges and faces with one another and form a three-dimensional network; no two Sr share an anion; no two Ca share an anion; the Eu polyhedra share corners with one another and form chains; the Hg polyhedra share corners with one another and form isolated groups; no two Pb share an anion. All the bonds between cations and anions together form a three-dimensional network.

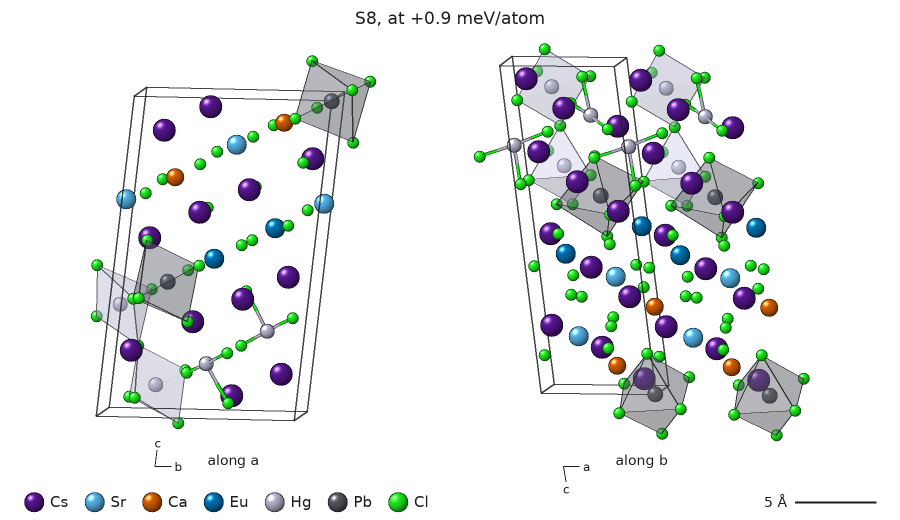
S8, at +0.9 meV/atom, seen along a (left) and along b (right), with its conventional cell outlined. Polyhedra are drawn round Hg and Pb where four to nine neighbours enclose it, and the bonds of Cs, Sr, Ca and Eu are left out.

S9, with 60 atoms in the cell that was calculated:
P1; a 7.547, b 13.305, c 20.528, α 79.0, β 79.7, γ 74.1
Cs 0.860 0.864 0.442
Cs 0.496 0.640 0.359
Cs 0.509 0.874 0.120
Cs 0.154 0.644 0.039
Cs 0.135 0.385 0.280
Cs 0.861 0.109 0.206
Cs 0.826 0.385 0.963
Cs 0.508 0.117 0.890
Cs 0.497 0.373 0.632
Cs 0.150 0.106 0.538
Cs 0.168 0.866 0.806
Cs 0.824 0.625 0.717
Sr 0.662 0.995 0.669
Sr 0.003 0.243 0.755
Ca 0.671 0.747 0.918
Ca 0.329 0.499 0.836
Eu 0.995 0.495 0.498
Eu 0.333 0.744 0.583
Hg 0.671 0.497 0.162
Hg 0.002 0.751 0.247
Hg 0.322 0.011 0.336
Hg 0.006 0.998 0.000
Pb 0.636 0.258 0.414
Pb 0.344 0.250 0.085
Cl 0.619 0.391 0.291
Cl 0.254 0.327 0.440
Cl 0.716 0.415 0.465
Cl 0.016 0.143 0.373
Cl 0.670 0.629 0.040
Cl 0.561 0.081 0.364
Cl 0.345 0.870 0.454
Cl 0.965 0.350 0.128
Cl 0.442 0.425 0.129
Cl 0.706 0.147 0.043
Cl 0.365 0.125 0.209
Cl 0.217 0.105 0.043
Cl 0.997 0.888 0.113
Cl 0.708 0.858 0.277
Cl 0.197 0.892 0.289
Cl 0.297 0.658 0.204
Cl 0.001 0.621 0.370
Cl 0.814 0.614 0.200
Cl 0.676 0.862 0.795
Cl 0.329 0.865 0.957
Cl 0.808 0.887 0.961
Cl 0.021 0.639 0.883
Cl 0.642 0.136 0.545
Cl 0.534 0.610 0.873
Cl 0.321 0.381 0.958
Cl 0.950 0.845 0.605
Cl 0.395 0.901 0.644
Cl 0.717 0.655 0.554
Cl 0.331 0.615 0.711
Cl 0.265 0.586 0.524
Cl 0.000 0.365 0.625
Cl 0.628 0.350 0.793
Cl 0.092 0.403 0.805
Cl 0.387 0.152 0.732
Cl 0.012 0.115 0.887
Cl 0.929 0.082 0.703
Cs has 8 to 12 Cl at 3.43–4.22 Å (uncounted ones from 4.24); Sr has 6 Cl at 2.80–2.90 Å; Ca has 6 Cl at 2.67–2.72 Å; Eu has 6 Cl at 2.80–2.86 Å; Hg has 3 to 6 Cl at 2.33–2.78 Å; Pb has 6 Cl at 2.70–2.97 Å.
Volume 32.15 Å³/atom. Energy +1.0 meV/atom.
By those neighbours, the Cs polyhedra share corners, edges and faces with one another and form a three-dimensional network; the Sr polyhedra share corners with one another and form chains; the Ca polyhedra share corners with one another and form chains; the Eu polyhedra share corners with one another and form chains; no two Hg share an anion; no two Pb share an anion. All the bonds between cations and anions together form a three-dimensional network.

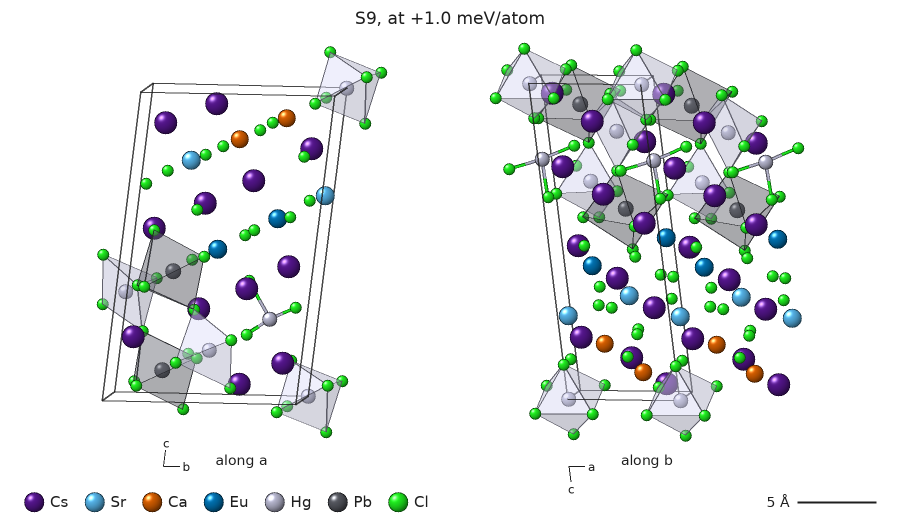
S9, at +1.0 meV/atom, seen along a (left) and along b (right), with its conventional cell outlined. Polyhedra are drawn round Hg and Pb where four to nine neighbours enclose it, and the bonds of Cs, Sr, Ca and Eu are left out.

S10, with 60 atoms in the cell that was calculated:
P1; a 7.536, b 13.256, c 20.688, α 94.7, β 100.5, γ 106.5
Cs 0.087 0.751 0.921
Cs 0.488 0.489 0.004
Cs 0.901 0.235 0.090
Cs 0.844 0.501 0.652
Cs 0.228 0.264 0.745
Cs 0.170 0.502 0.340
Cs 0.609 0.250 0.414
Cs 0.989 0.998 0.488
Cs 0.410 0.739 0.571
Cs 0.351 0.996 0.178
Cs 0.763 0.758 0.259
Cs 0.672 0.007 0.839
Sr 0.710 0.872 0.047
Sr 0.458 0.626 0.788
Ca 0.288 0.122 0.960
Ca 0.125 0.624 0.128
Eu 0.870 0.375 0.878
Eu 0.042 0.878 0.709
Hg 0.801 0.625 0.459
Hg 0.383 0.875 0.371
Hg 0.205 0.364 0.540
Hg 0.967 0.135 0.293
Pb 0.532 0.380 0.208
Pb 0.603 0.118 0.624
Cl 0.001 0.778 0.079
Cl 0.957 0.025 0.991
Cl 0.466 0.713 0.101
Cl 0.399 0.246 0.081
Cl 0.008 0.506 0.004
Cl 0.435 0.978 0.016
Cl 0.798 0.270 0.250
Cl 0.783 0.535 0.159
Cl 0.819 0.710 0.760
Cl 0.250 0.740 0.250
Cl 0.340 0.500 0.660
Cl 0.233 0.464 0.178
Cl 0.141 0.266 0.905
Cl 0.101 0.524 0.815
Cl 0.627 0.222 0.935
Cl 0.574 0.751 0.917
Cl 0.658 0.502 0.331
Cl 0.579 0.468 0.849
Cl 0.462 0.287 0.566
Cl 0.532 0.521 0.491
Cl 0.938 0.232 0.582
Cl 0.922 0.754 0.581
Cl 0.486 0.994 0.500
Cl 0.028 0.483 0.498
Cl 0.341 0.789 0.732
Cl 0.244 0.046 0.649
Cl 0.275 0.214 0.262
Cl 0.729 0.246 0.752
Cl 0.846 0.999 0.174
Cl 0.739 0.965 0.677
Cl 0.571 0.767 0.411
Cl 0.703 0.015 0.332
Cl 0.058 0.731 0.420
Cl 0.107 0.246 0.415
Cl 0.175 0.998 0.839
Cl 0.180 0.976 0.338
Cs has 8 to 12 Cl at 3.41–4.13 Å (uncounted ones from 4.12); Sr has 6 Cl at 2.81–2.87 Å; Ca has 6 Cl at 2.67–2.74 Å; Eu has 6 Cl at 2.80–2.86 Å; Hg has 3 or 5 Cl at 2.35–2.80 Å (uncounted ones from 2.83); Pb has 6 Cl at 2.75–2.97 Å.
Volume 32.15 Å³/atom. Energy +1.0 meV/atom.
By those neighbours, the Cs polyhedra share corners, edges and faces with one another and form a three-dimensional network; the Sr polyhedra share corners with one another and form isolated groups; no two Ca share an anion; no two Eu share an anion; the Hg polyhedra share corners with one another and form isolated groups; no two Pb share an anion. All the bonds between cations and anions together form a three-dimensional network.

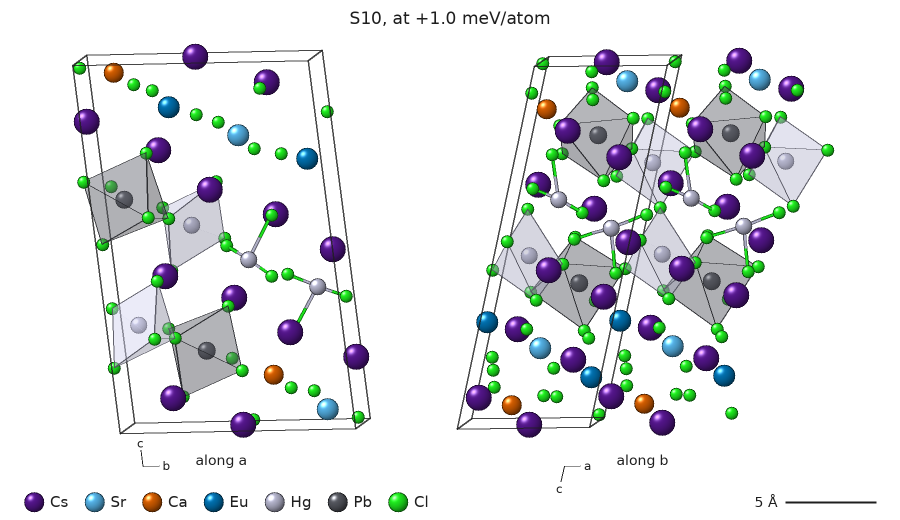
S10, at +1.0 meV/atom, seen along a (left) and along b (right), with its conventional cell outlined. Polyhedra are drawn round Hg and Pb where four to nine neighbours enclose it, and the bonds of Cs, Sr, Ca and Eu are left out.

S11, with 60 atoms in the cell that was calculated:
P1; a 7.527, b 13.274, c 20.698, α 94.8, β 100.5, γ 106.5
Cs 0.267 0.122 0.447
Cs 0.861 0.362 0.362
Cs 0.632 0.121 0.134
Cs 0.217 0.384 0.051
Cs 0.456 0.624 0.280
Cs 0.014 0.873 0.207
Cs 0.779 0.624 0.968
Cs 0.389 0.856 0.873
Cs 0.142 0.636 0.629
Cs 0.738 0.890 0.541
Cs 0.958 0.110 0.785
Cs 0.534 0.372 0.707
Sr 0.505 0.502 0.498
Sr 0.165 0.496 0.835
Ca 0.340 0.997 0.666
Ca 0.757 0.748 0.748
Eu 0.584 0.243 0.916
Eu 0.913 0.250 0.579
Hg 0.421 0.759 0.083
Hg 0.823 0.498 0.164
Hg 0.240 0.247 0.250
Hg 0.659 0.987 0.332
Pb 0.099 0.744 0.416
Pb 0.019 0.001 0.998
Cl 0.969 0.621 0.293
Cl 0.412 0.672 0.442
Cl 0.868 0.587 0.468
Cl 0.831 0.856 0.376
Cl 0.699 0.366 0.043
Cl 0.347 0.912 0.358
Cl 0.779 0.123 0.451
Cl 0.601 0.639 0.123
Cl 0.094 0.599 0.131
Cl 0.158 0.834 0.056
Cl 0.521 0.873 0.207
Cl 0.680 0.890 0.038
Cl 0.135 0.125 0.121
Cl 0.443 0.146 0.283
Cl 0.918 0.107 0.292
Cl 0.048 0.351 0.210
Cl 0.370 0.379 0.371
Cl 0.567 0.395 0.204
Cl 0.452 0.119 0.787
Cl 0.893 0.159 0.946
Cl 0.379 0.073 0.973
Cl 0.290 0.334 0.889
Cl 0.229 0.875 0.545
Cl 0.807 0.411 0.865
Cl 0.285 0.623 0.963
Cl 0.178 0.137 0.612
Cl 0.668 0.097 0.635
Cl 0.609 0.333 0.550
Cl 0.050 0.373 0.707
Cl 0.144 0.411 0.525
Cl 0.624 0.625 0.627
Cl 0.017 0.649 0.779
Cl 0.511 0.608 0.803
Cl 0.507 0.857 0.718
Cl 0.889 0.871 0.869
Cl 0.011 0.888 0.696
Cs has 8 to 12 Cl at 3.41–4.08 Å; Sr has 6 Cl at 2.81–2.86 Å; Ca has 6 Cl at 2.67–2.73 Å; Eu has 6 Cl at 2.80–2.85 Å; Hg has 3 or 5 Cl at 2.35–2.78 Å (uncounted ones from 2.86); Pb has 6 Cl at 2.75–2.96 Å.
Volume 32.17 Å³/atom. Energy +1.0 meV/atom.
By those neighbours, the Cs polyhedra share corners, edges and faces with one another and form a three-dimensional network; no two Sr share an anion; the Ca polyhedra share corners with one another and form chains; no two Eu share an anion; the Hg polyhedra share corners with one another and form isolated groups; no two Pb share an anion. All the bonds between cations and anions together form a three-dimensional network.

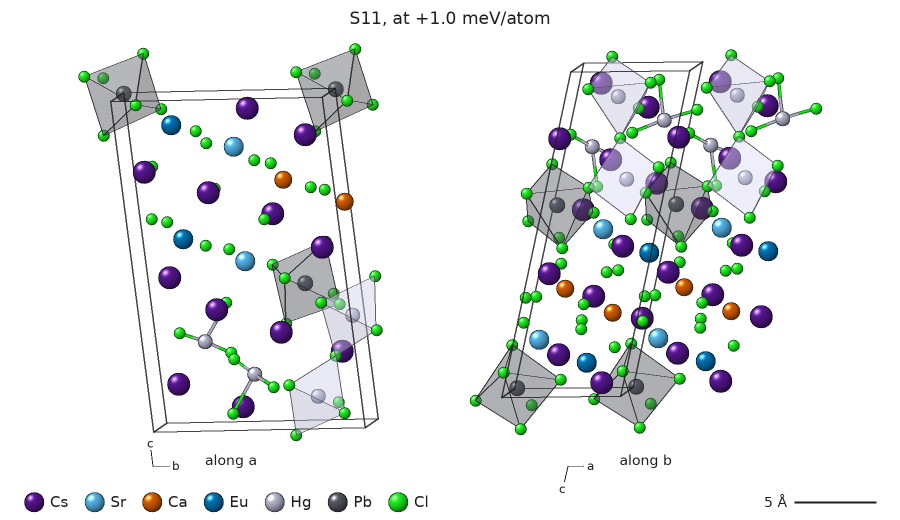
S11, at +1.0 meV/atom, seen along a (left) and along b (right), with its conventional cell outlined. Polyhedra are drawn round Hg and Pb where four to nine neighbours enclose it, and the bonds of Cs, Sr, Ca and Eu are left out.

S12, with 60 atoms in the cell that was calculated:
P1; a 7.537, b 13.254, c 20.687, α 79.3, β 79.5, γ 73.5
Cs 0.181 0.139 0.547
Cs 0.473 0.376 0.640
Cs 0.470 0.123 0.878
Cs 0.835 0.376 0.952
Cs 0.825 0.614 0.721
Cs 0.163 0.872 0.804
Cs 0.161 0.633 0.033
Cs 0.491 0.871 0.114
Cs 0.498 0.627 0.371
Cs 0.831 0.883 0.453
Cs 0.854 0.110 0.202
Cs 0.180 0.366 0.288
Sr 0.331 0.752 0.583
Sr 0.001 0.747 0.245
Ca 0.336 0.998 0.332
Ca 0.667 0.499 0.164
Eu 0.995 0.502 0.503
Eu 0.672 0.251 0.414
Hg 0.652 0.750 0.920
Hg 0.322 0.499 0.833
Hg 0.000 0.239 0.751
Hg 0.990 0.010 0.999
Pb 0.685 0.994 0.668
Pb 0.340 0.255 0.084
Cl 0.325 0.629 0.711
Cl 0.054 0.664 0.560
Cl 0.607 0.585 0.531
Cl 0.603 0.841 0.614
Cl 0.337 0.376 0.961
Cl 0.068 0.920 0.642
Cl 0.686 0.123 0.540
Cl 0.506 0.641 0.881
Cl 0.027 0.605 0.872
Cl 0.822 0.851 0.954
Cl 0.678 0.868 0.791
Cl 0.294 0.888 0.960
Cl 0.973 0.121 0.877
Cl 0.768 0.162 0.726
Cl 0.307 0.106 0.710
Cl 0.135 0.358 0.794
Cl 0.985 0.375 0.631
Cl 0.625 0.396 0.800
Cl 0.346 0.122 0.212
Cl 0.119 0.143 0.042
Cl 0.652 0.089 0.030
Cl 0.610 0.339 0.114
Cl 0.327 0.874 0.453
Cl 0.040 0.410 0.133
Cl 0.666 0.616 0.042
Cl 0.428 0.142 0.387
Cl 0.972 0.097 0.357
Cl 0.933 0.344 0.443
Cl 0.661 0.381 0.287
Cl 0.378 0.401 0.476
Cl 0.008 0.627 0.375
Cl 0.743 0.654 0.212
Cl 0.299 0.589 0.191
Cl 0.244 0.855 0.275
Cl 0.992 0.875 0.117
Cl 0.698 0.901 0.301
Cs has 8 to 12 Cl at 3.41–4.10 Å (uncounted ones from 4.19); Sr has 6 Cl at 2.81–2.86 Å; Ca has 6 Cl at 2.67–2.73 Å; Eu has 6 Cl at 2.80–2.86 Å; Hg has 3 or 5 Cl at 2.35–2.79 Å (uncounted ones from 2.83); Pb has 6 Cl at 2.74–2.97 Å.
Volume 32.15 Å³/atom. Energy +1.0 meV/atom.
By those neighbours, the Cs polyhedra share corners, edges and faces with one another and form a three-dimensional network; no two Sr share an anion; no two Ca share an anion; the Eu polyhedra share corners with one another and form chains; the Hg polyhedra share corners with one another and form isolated groups; no two Pb share an anion. All the bonds between cations and anions together form a three-dimensional network.

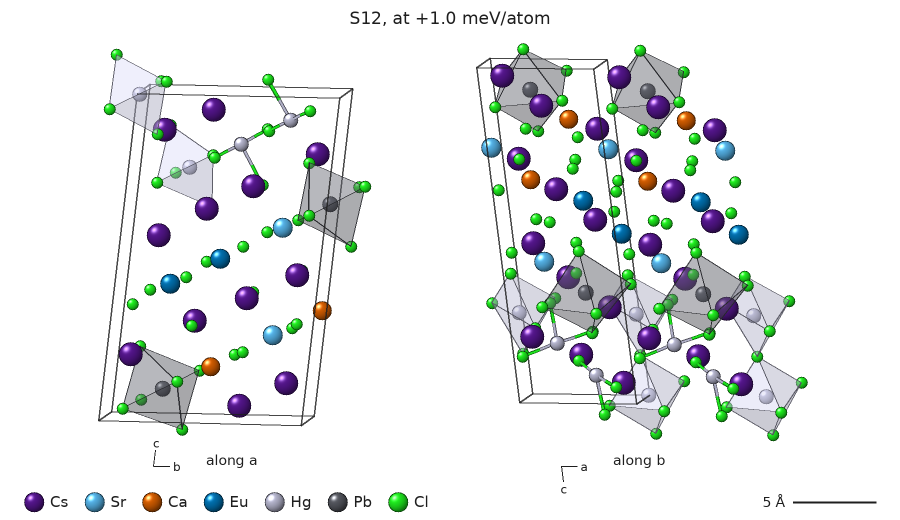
S12, at +1.0 meV/atom, seen along a (left) and along b (right), with its conventional cell outlined. Polyhedra are drawn round Hg and Pb where four to nine neighbours enclose it, and the bonds of Cs, Sr, Ca and Eu are left out.

S13, with 60 atoms in the cell that was calculated:
P1; a 7.548, b 13.304, c 20.527, α 79.0, β 79.7, γ 74.1
Cs 0.673 0.250 0.907
Cs 0.001 0.502 0.992
Cs 0.349 0.769 0.087
Cs 0.672 0.489 0.661
Cs 0.991 0.758 0.734
Cs 0.364 0.489 0.344
Cs 0.636 0.766 0.419
Cs 0.989 0.001 0.504
Cs 0.344 0.231 0.585
Cs 0.637 0.010 0.182
Cs 0.002 0.235 0.265
Cs 0.331 0.008 0.818
Sr 0.496 0.632 0.869
Sr 0.165 0.130 0.042
Ca 0.170 0.376 0.788
Ca 0.828 0.127 0.706
Eu 0.837 0.879 0.955
Eu 0.503 0.380 0.126
Hg 0.827 0.378 0.462
Hg 0.496 0.123 0.377
Hg 0.492 0.877 0.624
Hg 0.176 0.864 0.289
Pb 0.863 0.617 0.210
Pb 0.154 0.625 0.539
Cl 0.779 0.219 0.070
Cl 0.104 0.973 0.980
Cl 0.232 0.289 0.101
Cl 0.856 0.739 0.079
Cl 0.499 0.509 0.998
Cl 0.548 0.029 0.019
Cl 0.483 0.731 0.252
Cl 0.781 0.461 0.159
Cl 0.965 0.264 0.752
Cl 0.498 0.254 0.254
Cl 0.177 0.493 0.665
Cl 0.244 0.548 0.184
Cl 0.111 0.723 0.893
Cl 0.406 0.472 0.819
Cl 0.572 0.792 0.921
Cl 0.168 0.260 0.913
Cl 0.879 0.484 0.333
Cl 0.871 0.525 0.831
Cl 0.792 0.728 0.582
Cl 0.055 0.450 0.495
Cl 0.281 0.770 0.582
Cl 0.828 0.246 0.585
Cl 0.501 0.987 0.511
Cl 0.533 0.525 0.495
Cl 0.477 0.236 0.741
Cl 0.690 0.988 0.663
Cl 0.937 0.794 0.261
Cl 0.485 0.760 0.738
Cl 0.153 0.004 0.171
Cl 0.170 0.010 0.668
Cl 0.202 0.217 0.420
Cl 0.301 0.984 0.335
Cl 0.685 0.261 0.424
Cl 0.133 0.750 0.415
Cl 0.823 0.012 0.829
Cl 0.790 0.016 0.347
Cs has 8 to 12 Cl at 3.43–4.23 Å (uncounted ones from 4.24); Sr has 6 Cl at 2.80–2.90 Å; Ca has 6 Cl at 2.67–2.72 Å; Eu has 6 Cl at 2.80–2.85 Å; Hg has 3 to 6 Cl at 2.33–2.78 Å; Pb has 6 Cl at 2.70–2.97 Å.
Volume 32.14 Å³/atom. Energy +1.1 meV/atom.
By those neighbours, the Cs polyhedra share corners, edges and faces with one another and form a three-dimensional network; no two Sr share an anion; the Ca polyhedra share corners with one another and form chains; no two Eu share an anion; no two Hg share an anion; no two Pb share an anion. All the bonds between cations and anions together form a three-dimensional network.

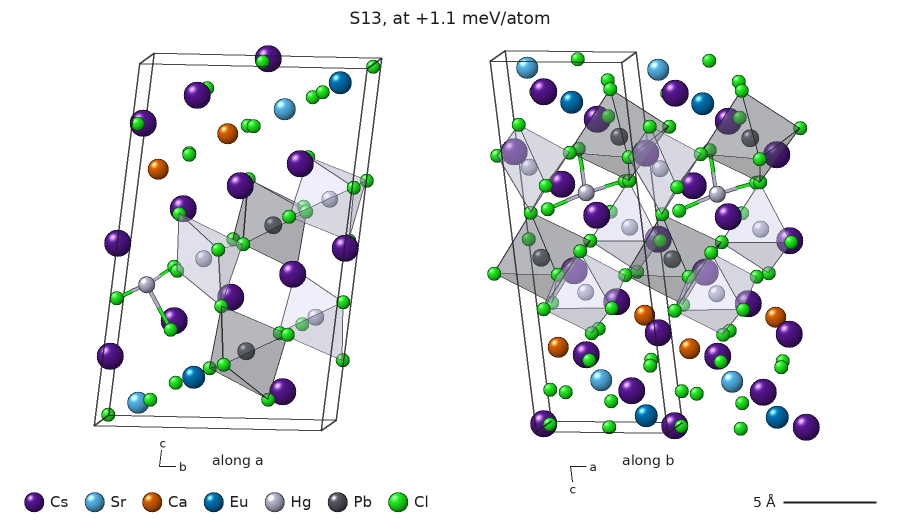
S13, at +1.1 meV/atom, seen along a (left) and along b (right), with its conventional cell outlined. Polyhedra are drawn round Hg and Pb where four to nine neighbours enclose it, and the bonds of Cs, Sr, Ca and Eu are left out.

S14, with 60 atoms in the cell that was calculated:
P1; a 7.548, b 13.304, c 20.532, α 78.9, β 79.7, γ 74.1
Cs 0.861 0.864 0.443
Cs 0.497 0.640 0.359
Cs 0.510 0.874 0.120
Cs 0.154 0.644 0.039
Cs 0.135 0.386 0.280
Cs 0.863 0.108 0.206
Cs 0.827 0.385 0.963
Cs 0.508 0.118 0.891
Cs 0.497 0.373 0.632
Cs 0.149 0.106 0.538
Cs 0.168 0.866 0.807
Cs 0.825 0.625 0.717
Sr 0.333 0.745 0.583
Sr 0.662 0.996 0.669
Ca 0.671 0.748 0.918
Ca 0.329 0.499 0.836
Eu 0.996 0.495 0.499
Eu 0.004 0.243 0.755
Hg 0.672 0.497 0.162
Hg 0.003 0.752 0.247
Hg 0.322 0.011 0.336
Hg 0.007 0.999 0.000
Pb 0.636 0.258 0.414
Pb 0.344 0.250 0.085
Cl 0.619 0.391 0.291
Cl 0.255 0.327 0.440
Cl 0.717 0.414 0.465
Cl 0.016 0.143 0.373
Cl 0.669 0.630 0.040
Cl 0.563 0.081 0.363
Cl 0.347 0.871 0.453
Cl 0.965 0.350 0.128
Cl 0.443 0.426 0.129
Cl 0.706 0.146 0.043
Cl 0.364 0.126 0.210
Cl 0.217 0.105 0.043
Cl 0.998 0.888 0.113
Cl 0.709 0.859 0.277
Cl 0.197 0.892 0.289
Cl 0.298 0.659 0.205
Cl 0.000 0.621 0.370
Cl 0.815 0.614 0.200
Cl 0.678 0.861 0.795
Cl 0.330 0.866 0.956
Cl 0.810 0.887 0.961
Cl 0.021 0.638 0.883
Cl 0.641 0.137 0.546
Cl 0.532 0.611 0.873
Cl 0.323 0.380 0.958
Cl 0.950 0.846 0.605
Cl 0.394 0.902 0.644
Cl 0.719 0.655 0.555
Cl 0.329 0.616 0.712
Cl 0.266 0.587 0.523
Cl 0.001 0.365 0.626
Cl 0.630 0.351 0.793
Cl 0.095 0.403 0.804
Cl 0.387 0.152 0.732
Cl 0.013 0.117 0.887
Cl 0.928 0.082 0.704
Cs has 8 to 12 Cl at 3.43–4.21 Å (uncounted ones from 4.21); Sr has 6 Cl at 2.81–2.87 Å; Ca has 6 Cl at 2.67–2.72 Å; Eu has 6 Cl at 2.79–2.89 Å; Hg has 3 to 6 Cl at 2.33–2.78 Å; Pb has 6 Cl at 2.70–2.97 Å.
Volume 32.15 Å³/atom. Energy +1.1 meV/atom.
By those neighbours, the Cs polyhedra share corners, edges and faces with one another and form a three-dimensional network; the Sr polyhedra share corners with one another and form chains; the Ca polyhedra share corners with one another and form chains; the Eu polyhedra share corners with one another and form isolated groups; no two Hg share an anion; no two Pb share an anion. All the bonds between cations and anions together form a three-dimensional network.

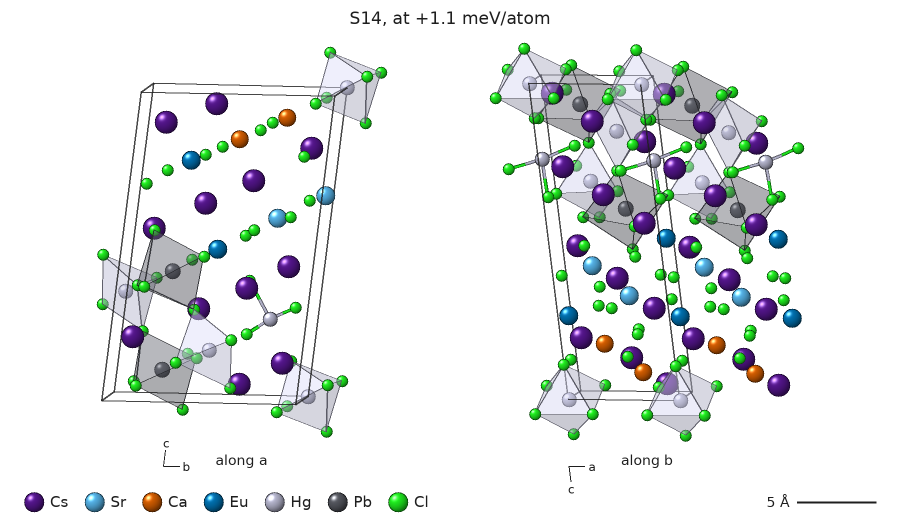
S14, at +1.1 meV/atom, seen along a (left) and along b (right), with its conventional cell outlined. Polyhedra are drawn round Hg and Pb where four to nine neighbours enclose it, and the bonds of Cs, Sr, Ca and Eu are left out.

S1425, with 60 atoms in the cell that was calculated:
P1; a 7.503, b 11.027, c 23.274, α 90.0, β 90.0, γ 90.0
Cs 0.002 0.443 0.022
Cs 0.506 0.943 0.468
Cs 0.032 0.946 0.310
Cs 0.473 0.444 0.862
Cs 0.012 0.444 0.690
Cs 0.534 0.944 0.168
Cs 0.991 0.943 0.004
Cs 0.475 0.442 0.504
Cs 0.035 0.444 0.325
Cs 0.511 0.944 0.821
Cs 0.964 0.944 0.643
Cs 0.535 0.445 0.178
Sr 0.988 0.691 0.493
Sr 0.988 0.196 0.493
Ca 0.493 0.696 0.006
Ca 0.493 0.191 0.006
Eu 0.993 0.695 0.840
Eu 0.993 0.192 0.839
Hg 0.513 0.188 0.332
Hg 0.019 0.187 0.161
Hg 0.519 0.680 0.333
Hg 0.016 0.689 0.162
Pb 0.489 0.693 0.665
Pb 0.490 0.194 0.665
Cl 0.565 0.444 0.654
Cl 0.199 0.668 0.941
Cl 0.292 0.213 0.422
Cl 0.678 0.731 0.561
Cl 0.788 0.164 0.389
Cl 0.929 0.444 0.478
Cl 0.463 0.944 0.013
Cl 0.794 0.184 0.235
Cl 0.297 0.655 0.770
Cl 0.686 0.718 0.910
Cl 0.796 0.730 0.737
Cl 0.932 0.444 0.839
Cl 0.497 0.946 0.320
Cl 0.179 0.656 0.597
Cl 0.288 0.216 0.103
Cl 0.292 0.216 0.257
Cl 0.781 0.183 0.074
Cl 0.058 0.944 0.159
Cl 0.415 0.944 0.674
Cl 0.199 0.219 0.941
Cl 0.293 0.674 0.423
Cl 0.679 0.155 0.561
Cl 0.785 0.729 0.389
Cl 0.046 0.943 0.494
Cl 0.522 0.444 0.010
Cl 0.794 0.710 0.236
Cl 0.297 0.233 0.769
Cl 0.686 0.170 0.909
Cl 0.797 0.157 0.736
Cl 0.057 0.944 0.850
Cl 0.569 0.442 0.334
Cl 0.179 0.231 0.597
Cl 0.291 0.677 0.104
Cl 0.295 0.680 0.259
Cl 0.782 0.704 0.074
Cl 0.011 0.445 0.171
Cs has 8 to 12 Cl at 3.43–4.21 Å (uncounted ones from 4.18); Sr has 6 Cl at 2.79–2.89 Å; Ca has 6 Cl at 2.68–2.79 Å; Eu has 6 Cl at 2.79–2.84 Å; Hg has 4 or 5 Cl at 2.41–2.86 Å; Pb has 6 Cl at 2.82–2.87 Å.
Volume 32.09 Å³/atom. Energy +6.2 meV/atom.
By those neighbours, the Cs polyhedra share corners, edges and faces with one another and form a three-dimensional network; the Sr polyhedra share corners with one another and form chains; the Ca polyhedra share corners with one another and form chains; the Eu polyhedra share corners with one another and form chains; the Hg polyhedra share corners with one another and form isolated groups and chains; the Pb polyhedra share corners with one another and form chains. All the bonds between cations and anions together form a three-dimensional network.

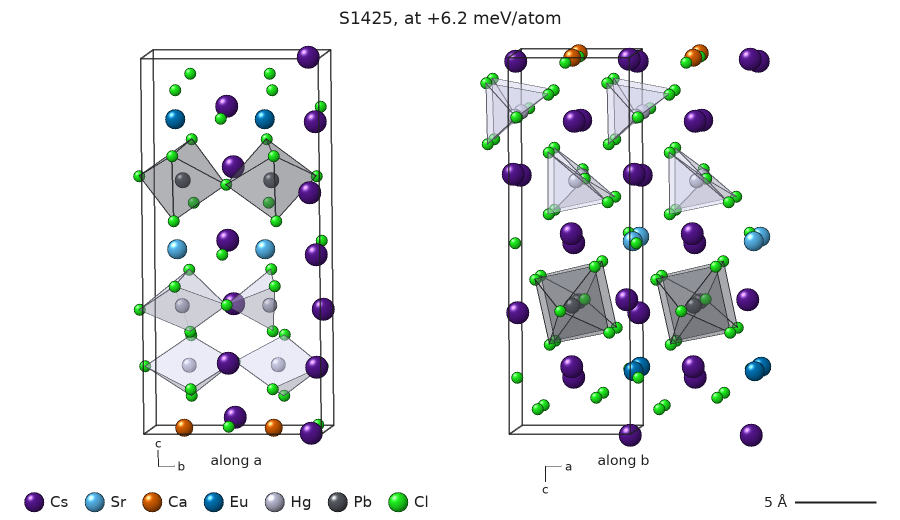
S1425, at +6.2 meV/atom, seen along a (left) and along b (right), with its conventional cell outlined. Polyhedra are drawn round Hg and Pb, and the bonds of Cs, Sr, Ca and Eu are left out.

S1452, with 60 atoms in the cell that was calculated:
P1; a 10.908, b 13.257, c 15.457, α 73.4, β 90.0, γ 66.1
Cs 0.559 0.339 0.907
Cs 0.776 0.968 0.771
Cs 0.289 0.973 0.759
Cs 0.059 0.332 0.925
Cs 0.247 0.006 0.245
Cs 0.437 0.657 0.102
Cs 0.942 0.658 0.103
Cs 0.704 0.015 0.238
Cs 0.882 0.693 0.557
Cs 0.100 0.337 0.417
Cs 0.599 0.347 0.414
Cs 0.397 0.689 0.568
Sr 0.002 0.996 0.001
Sr 0.830 0.336 0.166
Ca 0.672 0.661 0.834
Ca 0.501 0.994 0.996
Eu 0.336 0.324 0.664
Eu 0.835 0.336 0.665
Hg 0.669 0.673 0.328
Hg 0.338 0.325 0.161
Hg 0.171 0.668 0.337
Hg 0.500 0.000 0.508
Pb 0.171 0.652 0.837
Pb 0.992 0.003 0.502
Cl 0.867 0.189 0.845
Cl 0.756 0.525 0.233
Cl 0.545 0.861 0.424
Cl 0.568 0.810 0.931
Cl 0.470 0.132 0.822
Cl 0.762 0.961 0.012
Cl 0.798 0.517 0.737
Cl 0.429 0.657 0.799
Cl 0.608 0.844 0.676
Cl 0.916 0.660 0.876
Cl 0.723 0.479 0.985
Cl 0.555 0.388 0.651
Cl 0.542 0.856 0.169
Cl 0.449 0.177 0.549
Cl 0.234 0.452 0.784
Cl 0.251 0.505 0.283
Cl 0.128 0.808 0.159
Cl 0.454 0.660 0.348
Cl 0.422 0.181 0.060
Cl 0.077 0.352 0.143
Cl 0.276 0.504 0.033
Cl 0.580 0.330 0.196
Cl 0.380 0.182 0.309
Cl 0.239 0.033 0.979
Cl 0.201 0.524 0.513
Cl 0.103 0.848 0.894
Cl 0.920 0.133 0.117
Cl 0.867 0.146 0.599
Cl 0.789 0.491 0.488
Cl 0.115 0.266 0.662
Cl 0.100 0.831 0.391
Cl 0.746 0.005 0.463
Cl 0.934 0.192 0.350
Cl 0.251 0.010 0.527
Cl 0.066 0.798 0.664
Cl 0.869 0.711 0.323
Cs has 8 to 11 Cl at 3.38–4.12 Å (uncounted ones from 4.10); Sr has 6 Cl at 2.79–2.86 Å; Ca has 6 Cl at 2.69–2.75 Å; Eu has 6 Cl at 2.80–2.91 Å; Hg has 4 or 5 Cl at 2.37–2.79 Å; Pb has 6 Cl at 2.69–3.09 Å.
Volume 32.36 Å³/atom. Energy +6.3 meV/atom.
By those neighbours, the Cs polyhedra share corners, edges and faces with one another and form a three-dimensional network; the Sr polyhedra share corners with one another and form isolated groups; the Ca polyhedra share corners with one another and form isolated groups; the Eu polyhedra share corners with one another and form chains; no two Hg share an anion; the Pb polyhedra share corners with one another and form isolated groups. All the bonds between cations and anions together form a three-dimensional network.

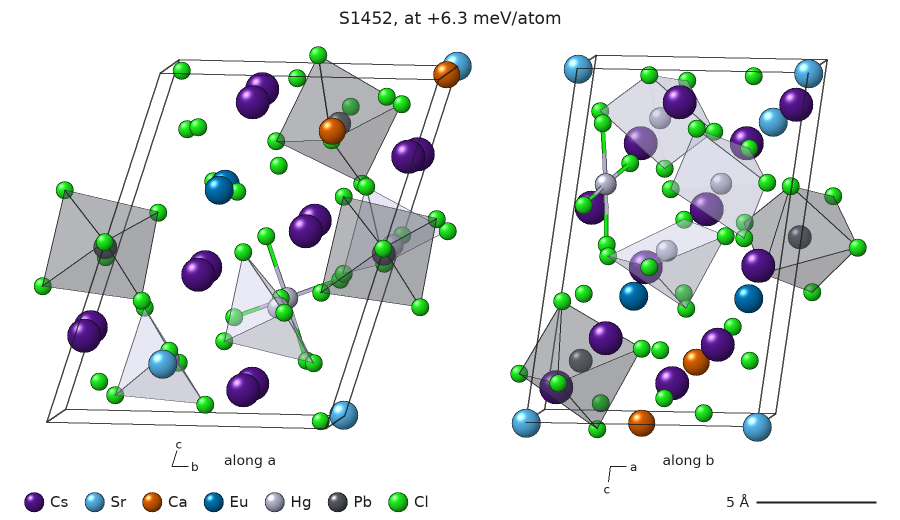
S1452, at +6.3 meV/atom, seen along a (left) and along b (right), with its conventional cell outlined. Polyhedra are drawn round Hg and Pb where four to nine neighbours enclose it, and the bonds of Cs, Sr, Ca and Eu are left out.

The lowest state's formation energy from the elements is -1.985 eV per atom. It lies at +25.3 meV/atom against the lowest mixture of the competing phases that were tried. At 0 K in this potential, Cs6SrCaEuHg2PbCl18 is unstable against decomposition into Cs3EuCl6, HgCl, CsHgCl3, CsPb2Cl5, CsCaCl3 and CsSr2Cl5. In this potential, at 100, 200 and 300 K Cs6SrCaEuHg2PbCl18 is unstable, and would split into Cs3EuCl6, CsCaCl3, CsHgCl3, CsPb2Cl5, CsSr2Cl5 and HgCl; at 450 K it is unstable, and would split into Cs3EuCl6, CsCaCl3, CsHgCl3, CsPbCl3, HgCl and SrCl2; at 600 K it is unstable, and would split into Cs2EuCl5, Cs3Pb2Cl7, CsCaCl3, CsHgCl3, CsSrCl3, HgCl and SrCl2; at 750 and 900 K it is unstable, and would split into Cs2EuCl5, Cs3EuCl6, Cs3Pb2Cl7, CsCaCl3, CsSrCl3, Hg gas and HgCl2 gas.
